# The orderings of Hf8GaMo4 on framework F3

Hf8GaMo4 is treated as an alloy, with no charges. This lists ways in which its elements can be arranged on one framework, each relaxed, atoms and cell together. These energies come from a learned interatomic potential, not from DFT, and are for static structures at zero pressure.

Framework F3 was taken from state S36. In its cell of 52 atoms, Mo and Hf share sites, which gives 2254848913647 arrangements. With the shared sites taken as alike it has space group P1, and 4 symmetry operations map the cell on itself. 727 distinct ones were relaxed. A lattice cluster expansion proposed most of them, by importance sampling, but every energy is the potential's own. In 281 the atoms left the framework as they relaxed.

The mean cell, in Å and degrees: a 9.428, b 10.291, c 10.897, α 103.5, β 89.4, γ 88.9
Its other atoms, in fractional coordinates:
Ga 0.124 0.493 0.500
Ga 0.628 0.497 0.754
Ga 0.127 0.507 0.004
Ga 0.624 0.496 0.252
The shared sites:
1 0.988 0.270 0.320
2 0.168 0.253 0.551
3 0.006 0.730 0.184
4 0.321 0.852 0.215
5 0.382 0.431 0.369
6 0.323 0.157 0.284
7 0.179 0.736 0.441
8 0.081 0.010 0.124
9 0.331 0.000 0.497
10 0.075 0.996 0.376
11 0.142 0.480 0.249
12 0.381 0.576 0.640
13 0.486 0.266 0.569
14 0.664 0.256 0.807
15 0.499 0.730 0.431
16 0.830 0.851 0.466
17 0.883 0.426 0.620
18 0.826 0.156 0.529
19 0.681 0.739 0.692
20 0.580 0.005 0.372
21 0.833 0.004 0.738
22 0.574 0.991 0.621
23 0.641 0.484 0.502
24 0.875 0.578 0.899
25 0.976 0.273 0.823
26 0.174 0.258 0.046
27 0.000 0.736 0.685
28 0.333 0.850 0.717
29 0.382 0.425 0.867
30 0.329 0.155 0.782
31 0.178 0.745 0.935
32 0.088 0.004 0.625
33 0.331 0.000 0.000
34 0.080 0.005 0.871
35 0.139 0.493 0.749
36 0.379 0.583 0.143
37 0.495 0.267 0.071
38 0.673 0.254 0.300
39 0.495 0.730 0.934
40 0.840 0.852 0.957
41 0.880 0.424 0.113
42 0.824 0.153 0.024
43 0.689 0.735 0.192
44 0.582 0.001 0.875
45 0.836 0.003 0.238
46 0.580 0.987 0.119
47 0.638 0.488 0.000
48 0.879 0.576 0.389

Each line gives the elements on the shared sites in that order, the space group before relaxing if it isn't P1, the number of arrangements that symmetry makes the same as this one, the relaxed volume in Å³/atom, and the energy in meV per atom above the lowest state of Hf8GaMo4 that the search found. These are the 100 lowest of the 727, in no order.

Hf Hf Hf Hf Hf Hf Hf Mo Mo Mo Hf Hf Hf Hf Hf Hf Hf Mo Hf Mo Mo Mo Mo Hf Hf Hf Hf Hf Hf Hf Hf Mo Mo Mo Mo Hf Hf Hf Hf Hf Hf Hf Hf Mo Mo Mo Mo Hf, ×4, 19.55, +15.8
Hf Hf Hf Hf Hf Hf Hf Mo Mo Mo Mo Hf Hf Hf Hf Hf Hf Hf Hf Mo Mo Mo Mo Hf Hf Mo Hf Hf Hf Hf Hf Mo Mo Mo Mo Hf Hf Hf Hf Hf Hf Hf Hf Mo Mo Mo Hf Hf, ×4, 19.55, +20.6
Hf Hf Hf Hf Hf Hf Hf Mo Mo Mo Mo Hf Hf Hf Hf Hf Hf Hf Hf Mo Mo Hf Mo Hf Hf Hf Hf Hf Hf Hf Hf Mo Mo Mo Mo Hf Hf Hf Mo Hf Hf Hf Hf Mo Mo Mo Mo Hf, ×4, 19.53, +26.3
Hf Hf Hf Hf Hf Hf Hf Mo Mo Mo Mo Mo Hf Hf Hf Hf Hf Hf Hf Mo Hf Mo Mo Hf Hf Hf Hf Hf Hf Hf Hf Mo Mo Mo Mo Hf Hf Hf Hf Hf Hf Hf Hf Mo Mo Mo Mo Hf, ×4, 19.52, +21.7
Hf Hf Hf Hf Hf Hf Hf Mo Mo Mo Mo Hf Hf Hf Hf Hf Hf Hf Hf Mo Hf Mo Mo Hf Mo Hf Hf Hf Hf Hf Hf Mo Mo Mo Mo Hf Hf Hf Hf Hf Hf Hf Hf Mo Mo Mo Mo Hf, ×4, 19.52, +25.2
Hf Hf Hf Hf Hf Hf Hf Mo Mo Hf Mo Hf Hf Hf Hf Hf Hf Hf Hf Mo Mo Mo Mo Hf Hf Hf Hf Hf Hf Hf Hf Mo Mo Mo Mo Hf Hf Hf Hf Hf Hf Hf Mo Mo Mo Mo Mo Hf, ×4, 19.53, +26.1
Hf Hf Hf Hf Hf Hf Hf Mo Mo Mo Hf Hf Hf Hf Hf Hf Hf Hf Hf Mo Mo Mo Mo Hf Hf Hf Hf Hf Hf Hf Mo Mo Mo Mo Hf Hf Hf Hf Hf Hf Hf Hf Hf Mo Mo Mo Mo Mo, ×4, 19.57, +31.8
Hf Hf Hf Hf Mo Hf Hf Mo Mo Mo Mo Hf Hf Hf Hf Hf Hf Hf Hf Mo Mo Mo Mo Hf Hf Hf Hf Hf Hf Hf Hf Mo Mo Mo Mo Hf Hf Hf Hf Hf Hf Hf Hf Mo Hf Mo Mo Hf, ×4, 19.52, +21.7
Hf Hf Hf Hf Hf Hf Hf Mo Mo Mo Mo Hf Mo Hf Hf Hf Hf Hf Hf Mo Mo Mo Mo Hf Hf Hf Hf Hf Hf Hf Hf Mo Mo Mo Mo Hf Hf Hf Hf Hf Hf Hf Hf Mo Mo Hf Mo Hf, ×4, 19.53, +26.0
Hf Hf Hf Hf Hf Hf Hf Mo Mo Mo Mo Hf Hf Hf Hf Hf Hf Hf Hf Mo Mo Mo Mo Hf Hf Hf Hf Hf Hf Hf Hf Mo Mo Mo Mo Hf Mo Hf Hf Hf Hf Hf Hf Mo Mo Hf Mo Hf, ×4, 19.52, +24.7
Hf Hf Hf Hf Hf Hf Hf Mo Mo Mo Mo Hf Hf Hf Hf Hf Hf Hf Hf Mo Hf Mo Mo Hf Hf Mo Hf Hf Hf Hf Hf Mo Mo Mo Mo Hf Hf Hf Hf Hf Hf Hf Hf Mo Mo Mo Mo Hf, ×4, 19.53, +26.2
Hf Hf Hf Hf Hf Hf Hf Mo Mo Hf Mo Hf Hf Hf Hf Hf Hf Hf Hf Mo Mo Mo Mo Hf Hf Hf Hf Hf Hf Mo Hf Mo Mo Mo Mo Hf Hf Hf Hf Hf Hf Hf Hf Mo Mo Mo Mo Hf, ×4, 19.53, +21.3
Hf Hf Hf Hf Hf Hf Hf Mo Mo Mo Mo Hf Hf Hf Hf Hf Hf Hf Hf Mo Mo Mo Mo Hf Mo Hf Hf Hf Hf Hf Hf Mo Mo Mo Mo Hf Hf Hf Hf Hf Hf Hf Hf Mo Mo Mo Hf Hf, ×4, 19.55, +20.9
Hf Hf Hf Hf Mo Hf Hf Mo Mo Mo Mo Hf Hf Hf Hf Hf Mo Hf Hf Mo Mo Mo Hf Hf Hf Hf Hf Hf Hf Hf Hf Mo Mo Mo Hf Hf Hf Hf Hf Hf Hf Hf Hf Mo Mo Mo Mo Hf, ×4, 19.57, +22.1
Hf Hf Hf Hf Hf Hf Hf Mo Mo Mo Mo Hf Hf Hf Hf Hf Hf Hf Hf Mo Mo Hf Mo Hf Hf Hf Hf Hf Hf Hf Hf Mo Mo Mo Mo Hf Hf Hf Hf Hf Hf Hf Mo Mo Mo Mo Mo Hf, ×4, 19.53, +26.3
Hf Hf Hf Hf Hf Hf Hf Mo Mo Mo Mo Hf Hf Hf Hf Hf Hf Hf Hf Hf Mo Mo Mo Hf Hf Hf Hf Hf Hf Hf Hf Mo Mo Mo Mo Hf Hf Hf Hf Hf Hf Hf Mo Mo Mo Mo Mo Hf, ×4, 19.52, +24.7
Hf Hf Hf Hf Mo Hf Hf Mo Mo Mo Mo Hf Hf Hf Hf Hf Hf Hf Hf Mo Mo Mo Mo Hf Hf Hf Hf Hf Hf Hf Hf Hf Mo Mo Mo Hf Hf Hf Hf Hf Hf Hf Hf Mo Mo Mo Mo Hf, ×4, 19.52, +21.5
Hf Hf Hf Hf Hf Hf Hf Mo Mo Mo Mo Hf Hf Mo Hf Hf Hf Hf Hf Hf Mo Mo Mo Hf Hf Hf Hf Hf Hf Hf Hf Mo Mo Mo Mo Hf Hf Hf Hf Hf Hf Hf Hf Mo Mo Mo Mo Hf, ×4, 19.53, +26.3
Hf Hf Hf Hf Hf Hf Hf Mo Mo Mo Mo Hf Hf Hf Hf Hf Hf Hf Hf Mo Mo Hf Mo Hf Hf Hf Hf Hf Hf Hf Hf Mo Mo Mo Mo Mo Hf Hf Hf Hf Hf Hf Hf Mo Mo Mo Mo Hf, ×4, 19.52, +21.5
Hf Hf Hf Hf Mo Hf Hf Mo Mo Mo Hf Hf Hf Hf Hf Hf Mo Hf Hf Mo Mo Mo Hf Hf Hf Hf Hf Hf Hf Hf Hf Mo Mo Mo Mo Hf Hf Hf Hf Hf Hf Hf Hf Mo Mo Mo Mo Hf, ×4, 19.58, +20.9
Hf Hf Hf Hf Hf Hf Hf Mo Mo Mo Hf Hf Hf Hf Hf Hf Hf Hf Mo Mo Mo Mo Mo Hf Hf Hf Hf Hf Hf Hf Hf Mo Mo Mo Mo Hf Hf Hf Hf Hf Hf Hf Hf Mo Mo Mo Mo Hf, ×4, 19.55, +21.4
Hf Hf Hf Hf Mo Hf Hf Mo Mo Mo Mo Hf Hf Hf Hf Hf Hf Hf Hf Mo Mo Mo Mo Hf Hf Hf Hf Hf Hf Hf Hf Mo Mo Mo Hf Hf Hf Hf Hf Hf Hf Hf Hf Mo Mo Mo Mo Hf, ×4, 19.54, +17.0
Hf Hf Hf Hf Hf Hf Hf Mo Mo Mo Mo Hf Hf Mo Hf Hf Mo Hf Hf Mo Mo Mo Mo Hf Hf Hf Hf Hf Hf Hf Hf Mo Mo Mo Hf Hf Hf Hf Hf Hf Hf Hf Hf Mo Mo Mo Hf Hf, ×4, 19.57, +29.6
Hf Hf Hf Hf Hf Hf Hf Mo Mo Mo Hf Hf Hf Hf Hf Hf Hf Hf Hf Mo Mo Mo Mo Hf Hf Hf Hf Hf Mo Hf Hf Mo Mo Mo Hf Hf Hf Hf Hf Hf Mo Hf Hf Mo Mo Mo Mo Hf, ×4, 19.56, +26.5
Hf Hf Hf Hf Hf Hf Hf Mo Mo Mo Mo Hf Hf Hf Hf Hf Hf Hf Hf Mo Mo Mo Mo Mo Hf Hf Hf Hf Hf Hf Hf Mo Mo Mo Mo Hf Hf Hf Hf Hf Hf Hf Hf Mo Mo Mo Hf Hf, ×4, 19.55, +13.1
Hf Hf Hf Hf Hf Hf Hf Mo Mo Mo Mo Hf Hf Hf Hf Hf Hf Hf Hf Mo Hf Mo Mo Hf Hf Hf Hf Hf Hf Hf Hf Mo Mo Mo Mo Hf Hf Mo Hf Hf Hf Hf Hf Mo Mo Mo Mo Hf, ×4, 19.53, +26.3
Hf Hf Mo Hf Hf Hf Hf Mo Mo Mo Mo Hf Hf Hf Hf Hf Hf Hf Hf Mo Mo Mo Mo Hf Hf Hf Hf Hf Hf Hf Hf Mo Mo Mo Mo Hf Hf Hf Hf Hf Hf Hf Hf Mo Hf Mo Mo Hf, ×4, 19.52, +25.2
Hf Hf Hf Hf Hf Hf Hf Mo Mo Mo Mo Hf Hf Hf Hf Hf Hf Hf Hf Hf Mo Mo Mo Mo Hf Hf Hf Hf Hf Hf Hf Mo Mo Mo Mo Hf Hf Hf Hf Hf Hf Hf Hf Mo Mo Mo Mo Hf, ×4, 19.52, +21.5
Hf Hf Hf Hf Hf Hf Hf Mo Mo Mo Mo Hf Hf Hf Hf Hf Hf Hf Hf Mo Mo Mo Mo Hf Hf Hf Hf Hf Hf Hf Hf Mo Mo Mo Mo Mo Hf Hf Hf Hf Hf Hf Hf Mo Mo Mo Hf Hf, ×4, 19.54, +13.6
Hf Hf Hf Hf Hf Hf Hf Mo Mo Mo Mo Hf Hf Hf Hf Hf Hf Hf Hf Mo Mo Mo Mo Hf Hf Hf Hf Hf Mo Hf Hf Mo Hf Mo Mo Hf Hf Hf Hf Hf Hf Hf Hf Mo Mo Mo Mo Hf, ×4, 19.52, +21.7
Hf Hf Hf Hf Hf Hf Hf Mo Mo Mo Mo Hf Hf Hf Hf Hf Hf Hf Hf Mo Mo Hf Mo Mo Hf Hf Hf Hf Hf Hf Hf Mo Mo Mo Mo Hf Hf Hf Hf Hf Hf Hf Hf Mo Mo Mo Mo Hf, ×4, 19.52, +21.5
Hf Hf Hf Hf Hf Hf Hf Mo Mo Mo Hf Mo Hf Hf Hf Hf Hf Hf Hf Mo Mo Mo Mo Hf Hf Hf Hf Hf Hf Hf Hf Mo Mo Mo Mo Mo Hf Hf Hf Hf Hf Hf Hf Mo Mo Mo Hf Hf, ×4, 19.57, +25.5
Hf Hf Hf Hf Hf Hf Hf Mo Mo Mo Mo Hf Hf Mo Hf Hf Hf Hf Hf Mo Mo Mo Mo Hf Hf Hf Hf Hf Hf Hf Hf Mo Mo Mo Mo Hf Hf Hf Hf Hf Hf Hf Hf Mo Mo Hf Mo Hf, ×4, 19.53, +26.1
Hf Hf Hf Hf Hf Hf Hf Mo Mo Mo Mo Hf Hf Hf Hf Hf Hf Hf Hf Mo Mo Mo Mo Hf Hf Hf Hf Hf Hf Hf Hf Mo Mo Mo Mo Hf Hf Hf Hf Hf Mo Hf Hf Mo Mo Hf Mo Hf, ×4, 19.52, +21.4
Hf Hf Hf Hf Mo Hf Hf Mo Mo Mo Mo Hf Hf Hf Hf Hf Hf Hf Hf Mo Mo Mo Hf Hf Hf Hf Hf Hf Hf Hf Hf Mo Mo Mo Mo Hf Hf Hf Hf Hf Hf Hf Hf Mo Mo Mo Mo Hf, ×4, 19.54, +13.6
Hf Hf Hf Hf Hf Hf Hf Mo Mo Mo Mo Hf Hf Hf Hf Hf Hf Hf Hf Mo Mo Mo Mo Hf Hf Hf Hf Hf Hf Hf Hf Mo Mo Mo Mo Hf Hf Hf Mo Hf Hf Hf Hf Hf Mo Mo Mo Hf, ×4, 19.52, +24.7
Hf Hf Hf Hf Hf Hf Hf Mo Mo Mo Mo Hf Hf Hf Hf Hf Hf Hf Hf Mo Hf Mo Mo Hf Hf Hf Hf Hf Hf Mo Hf Mo Mo Mo Mo Hf Hf Hf Hf Hf Hf Hf Hf Mo Mo Mo Mo Hf, ×4, 19.52, +21.7
Hf Hf Hf Hf Hf Hf Hf Mo Mo Hf Mo Hf Hf Hf Hf Hf Hf Hf Hf Mo Mo Mo Mo Hf Hf Hf Hf Hf Hf Hf Hf Mo Mo Mo Mo Hf Mo Hf Hf Hf Hf Hf Hf Mo Mo Mo Mo Hf, ×4, 19.53, +26.0
Hf Hf Hf Hf Hf Hf Hf Mo Mo Mo Mo Hf Hf Hf Hf Hf Hf Hf Mo Mo Mo Mo Hf Hf Hf Hf Hf Hf Hf Hf Hf Mo Mo Mo Mo Hf Hf Hf Hf Hf Hf Hf Hf Mo Mo Mo Mo Hf, ×4, 19.55, +18.5
Hf Hf Hf Hf Hf Hf Hf Mo Mo Mo Mo Hf Hf Hf Hf Hf Hf Hf Hf Mo Mo Mo Mo Hf Hf Hf Hf Hf Hf Hf Hf Mo Hf Mo Mo Hf Hf Hf Hf Hf Hf Hf Hf Mo Mo Mo Mo Mo, ×4, 19.52, +21.7
Hf Hf Hf Hf Hf Hf Mo Mo Mo Hf Mo Hf Hf Hf Hf Hf Hf Hf Hf Mo Mo Mo Mo Hf Hf Hf Hf Hf Hf Hf Hf Mo Mo Mo Mo Hf Hf Hf Hf Hf Hf Hf Hf Mo Mo Mo Mo Hf, ×4, 19.52, +25.2
Hf Hf Hf Hf Hf Hf Hf Mo Mo Mo Mo Hf Hf Hf Hf Hf Hf Hf Hf Mo Hf Mo Mo Hf Hf Hf Hf Hf Hf Hf Mo Mo Mo Mo Mo Hf Hf Hf Hf Hf Hf Hf Hf Mo Mo Mo Mo Hf, ×4, 19.52, +26.5
Hf Hf Mo Hf Hf Hf Hf Mo Mo Mo Hf Hf Hf Hf Hf Hf Hf Hf Hf Mo Mo Mo Mo Hf Hf Hf Hf Hf Hf Hf Hf Mo Mo Mo Mo Hf Hf Hf Hf Hf Hf Hf Hf Mo Mo Mo Mo Hf, ×4, 19.55, +21.2
Hf Hf Hf Hf Hf Hf Hf Mo Mo Mo Mo Hf Hf Hf Hf Hf Hf Hf Hf Mo Mo Mo Mo Hf Hf Hf Hf Hf Hf Hf Hf Mo Mo Mo Mo Hf Hf Hf Hf Hf Mo Hf Hf Hf Mo Mo Mo Hf, ×4, 19.52, +21.7
Hf Hf Hf Hf Hf Hf Hf Mo Mo Mo Mo Hf Hf Hf Hf Hf Hf Hf Hf Mo Mo Mo Mo Hf Hf Hf Hf Hf Hf Hf Hf Hf Mo Mo Mo Hf Hf Hf Hf Hf Hf Hf Hf Mo Mo Mo Mo Mo, ×4, 19.52, +21.5
Hf Hf Hf Hf Hf Hf Hf Mo Mo Mo Mo Hf Hf Hf Hf Hf Hf Hf Hf Mo Mo Mo Mo Hf Hf Hf Hf Hf Hf Hf Mo Mo Mo Mo Mo Hf Hf Hf Hf Hf Hf Hf Hf Mo Mo Mo Hf Hf, ×4, 19.55, +20.6
Hf Hf Hf Hf Hf Hf Hf Mo Mo Mo Mo Hf Hf Hf Hf Hf Hf Hf Hf Mo Mo Mo Mo Hf Hf Hf Hf Hf Mo Hf Hf Mo Mo Mo Hf Hf Hf Hf Hf Hf Hf Hf Hf Mo Mo Mo Mo Hf, ×4, 19.55, +13.1
Hf Hf Hf Hf Hf Hf Hf Mo Mo Mo Mo Hf Hf Hf Hf Hf Hf Hf Hf Hf Mo Mo Mo Hf Hf Hf Hf Hf Hf Hf Hf Mo Mo Mo Mo Hf Mo Hf Hf Hf Hf Hf Hf Mo Mo Mo Mo Hf, ×4, 19.53, +26.3
Hf Hf Hf Hf Hf Hf Hf Mo Mo Mo Mo Hf Hf Hf Hf Hf Hf Hf Hf Hf Mo Mo Mo Hf Hf Hf Hf Mo Hf Hf Hf Mo Mo Mo Mo Hf Hf Hf Hf Hf Hf Hf Hf Mo Mo Mo Mo Hf, ×4, 19.52, +21.4
Hf Hf Hf Hf Hf Hf Hf Mo Mo Mo Mo Hf Hf Hf Hf Hf Hf Hf Hf Mo Mo Mo Mo Hf Hf Hf Hf Hf Hf Hf Hf Mo Mo Mo Mo Hf Hf Hf Hf Hf Hf Hf Hf Mo Mo Mo Mo Hf, ×1, 19.51, +2.0
Hf Hf Hf Hf Hf Hf Hf Hf Mo Mo Mo Hf Hf Hf Hf Hf Hf Hf Hf Mo Mo Mo Mo Hf Hf Hf Hf Hf Hf Hf Hf Mo Mo Mo Mo Hf Hf Hf Mo Hf Hf Hf Hf Mo Mo Mo Mo Hf, ×4, 19.52, +26.0
Hf Mo Hf Hf Hf Hf Hf Mo Mo Mo Mo Hf Hf Hf Hf Hf Hf Hf Hf Hf Mo Mo Mo Hf Hf Hf Hf Hf Hf Hf Hf Mo Mo Mo Mo Hf Hf Hf Hf Hf Hf Hf Hf Mo Mo Mo Mo Hf, ×4, 19.53, +26.1
Hf Hf Hf Hf Hf Hf Hf Mo Hf Mo Mo Hf Hf Hf Hf Hf Hf Hf Hf Mo Mo Mo Mo Hf Hf Hf Hf Hf Hf Hf Hf Mo Mo Mo Mo Hf Hf Hf Hf Hf Hf Mo Hf Mo Mo Mo Mo Hf, ×4, 19.53, +21.2
Hf Hf Hf Hf Mo Hf Hf Mo Mo Mo Mo Hf Hf Hf Hf Hf Hf Hf Hf Mo Mo Mo Hf Hf Hf Hf Hf Hf Hf Hf Hf Mo Mo Mo Mo Mo Hf Hf Hf Hf Hf Hf Hf Mo Mo Mo Hf Hf, ×4, 19.57, +28.4
Hf Hf Hf Hf Hf Mo Hf Mo Mo Hf Mo Hf Hf Hf Hf Hf Hf Hf Hf Mo Mo Mo Mo Hf Hf Hf Hf Hf Hf Hf Hf Mo Mo Mo Mo Hf Hf Hf Hf Hf Hf Hf Hf Mo Mo Mo Mo Hf, ×4, 19.52, +20.2
Hf Hf Hf Hf Hf Hf Hf Mo Mo Mo Mo Hf Hf Hf Hf Hf Hf Hf Hf Mo Mo Mo Hf Hf Hf Hf Hf Hf Hf Hf Hf Mo Mo Mo Mo Hf Hf Hf Mo Hf Hf Hf Hf Mo Mo Mo Mo Hf, ×4, 19.54, +22.9
Hf Hf Mo Hf Hf Hf Hf Mo Mo Mo Mo Hf Hf Hf Hf Hf Hf Hf Hf Mo Mo Hf Mo Hf Hf Hf Hf Hf Hf Hf Hf Mo Mo Mo Mo Hf Hf Hf Hf Hf Hf Hf Hf Mo Mo Mo Mo Hf, ×4, 19.53, +26.0
Hf Hf Hf Hf Hf Hf Hf Mo Mo Mo Mo Hf Hf Hf Hf Hf Hf Hf Hf Mo Mo Mo Mo Hf Hf Hf Hf Hf Hf Hf Hf Mo Mo Mo Mo Hf Hf Hf Hf Mo Hf Hf Hf Mo Mo Hf Mo Hf, ×4, 19.52, +19.7
Hf Hf Hf Hf Hf Hf Hf Mo Mo Mo Mo Hf Hf Hf Hf Hf Hf Hf Hf Mo Mo Hf Mo Hf Hf Hf Hf Hf Hf Hf Hf Mo Mo Mo Mo Hf Hf Hf Hf Hf Hf Hf Hf Mo Mo Mo Mo Mo, ×4, 19.52, +21.7
Hf Hf Hf Hf Hf Hf Hf Hf Mo Mo Mo Hf Hf Hf Hf Hf Hf Hf Hf Mo Mo Mo Mo Hf Hf Hf Hf Hf Hf Hf Hf Mo Mo Mo Mo Hf Hf Hf Hf Hf Hf Hf Mo Mo Mo Mo Mo Hf, ×4, 19.53, +25.9
Hf Hf Hf Hf Hf Hf Hf Mo Mo Mo Mo Hf Hf Hf Hf Hf Hf Hf Hf Mo Mo Mo Mo Hf Hf Hf Hf Hf Hf Hf Hf Mo Mo Mo Mo Hf Mo Hf Hf Hf Hf Hf Hf Mo Hf Mo Mo Hf, ×4, 19.53, +26.3
Hf Hf Hf Hf Hf Hf Hf Mo Mo Mo Mo Hf Hf Hf Hf Hf Hf Hf Hf Mo Mo Mo Mo Mo Hf Hf Hf Hf Hf Hf Hf Hf Mo Mo Mo Hf Hf Hf Hf Hf Hf Hf Hf Mo Mo Mo Mo Hf, ×4, 19.52, +21.4
Hf Hf Hf Hf Hf Hf Hf Mo Mo Mo Mo Hf Hf Hf Hf Hf Hf Hf Hf Mo Mo Mo Mo Hf Hf Mo Hf Hf Hf Hf Hf Mo Mo Hf Mo Hf Hf Hf Hf Hf Hf Hf Hf Mo Mo Mo Mo Hf, ×4, 19.52, +24.7
Hf Hf Hf Hf Hf Hf Hf Mo Mo Mo Mo Hf Hf Hf Hf Hf Hf Hf Hf Mo Mo Mo Hf Hf Hf Hf Hf Hf Hf Hf Hf Mo Mo Mo Mo Hf Hf Mo Hf Hf Hf Hf Hf Mo Mo Mo Mo Hf, ×4, 19.55, +18.5
Hf Hf Hf Mo Hf Hf Hf Mo Mo Mo Mo Hf Hf Hf Hf Hf Hf Hf Hf Mo Mo Mo Mo Hf Hf Hf Hf Hf Hf Hf Hf Hf Mo Mo Mo Hf Hf Hf Hf Hf Hf Hf Hf Mo Mo Mo Mo Hf, ×4, 19.53, +21.2
Hf Hf Hf Hf Hf Hf Hf Hf Mo Mo Mo Hf Hf Hf Hf Hf Hf Hf Hf Mo Mo Mo Mo Hf Hf Hf Hf Hf Hf Hf Hf Mo Mo Mo Mo Hf Hf Hf Hf Hf Mo Hf Hf Mo Mo Mo Mo Hf, ×4, 19.52, +21.7
Mo Hf Hf Hf Hf Hf Hf Mo Mo Mo Mo Hf Hf Hf Hf Hf Hf Hf Hf Mo Mo Mo Mo Hf Hf Hf Hf Hf Hf Hf Hf Mo Mo Mo Mo Hf Hf Hf Hf Hf Hf Hf Hf Mo Mo Mo Hf Hf, ×4, 19.56, +24.0
Hf Hf Hf Hf Hf Hf Hf Mo Mo Mo Hf Hf Hf Hf Hf Hf Hf Hf Hf Mo Mo Mo Mo Hf Hf Hf Hf Hf Hf Hf Hf Mo Mo Mo Mo Hf Hf Hf Hf Hf Hf Mo Hf Mo Mo Mo Mo Hf, ×4, 19.56, +16.2
Hf Hf Hf Hf Mo Hf Hf Mo Mo Mo Mo Hf Hf Hf Hf Hf Hf Hf Hf Mo Mo Mo Mo Hf Hf Hf Hf Hf Hf Hf Hf Mo Mo Mo Mo Hf Hf Hf Hf Hf Hf Hf Hf Mo Mo Hf Mo Hf, ×4, 19.52, +21.5
Hf Hf Hf Hf Hf Hf Hf Mo Mo Mo Hf Hf Hf Hf Hf Hf Hf Hf Hf Mo Mo Mo Mo Mo Hf Hf Hf Hf Hf Hf Hf Mo Mo Mo Mo Hf Hf Hf Hf Hf Hf Hf Hf Mo Mo Mo Mo Hf, ×4, 19.55, +16.1
Hf Hf Hf Hf Hf Hf Hf Mo Mo Mo Mo Hf Hf Mo Hf Hf Hf Hf Hf Mo Mo Mo Hf Hf Hf Hf Hf Hf Hf Hf Hf Mo Mo Mo Mo Hf Hf Hf Hf Hf Hf Hf Hf Mo Mo Mo Mo Hf, ×4, 19.55, +21.7
Hf Hf Hf Mo Hf Hf Hf Mo Mo Mo Hf Hf Hf Hf Hf Hf Hf Hf Hf Mo Mo Mo Mo Hf Hf Hf Hf Hf Hf Hf Hf Mo Mo Mo Mo Hf Hf Hf Hf Hf Hf Hf Hf Mo Mo Mo Mo Hf, ×4, 19.55, +17.2
Hf Hf Hf Hf Hf Hf Hf Mo Mo Mo Mo Hf Mo Hf Hf Hf Hf Hf Hf Mo Mo Mo Mo Hf Hf Hf Hf Hf Hf Hf Hf Mo Mo Mo Mo Hf Hf Hf Hf Hf Hf Hf Hf Mo Hf Mo Mo Hf, ×4, 19.53, +26.4
Hf Hf Hf Hf Hf Hf Hf Mo Mo Mo Mo Hf Hf Hf Hf Hf Hf Hf Hf Mo Mo Mo Hf Hf Hf Hf Hf Hf Hf Hf Hf Mo Mo Mo Mo Hf Hf Hf Hf Hf Hf Hf Mo Mo Mo Mo Mo Hf, ×4, 19.55, +21.7
Hf Hf Hf Hf Mo Hf Hf Mo Mo Mo Mo Hf Hf Hf Hf Hf Hf Hf Hf Mo Mo Mo Mo Hf Hf Hf Hf Hf Hf Hf Hf Mo Mo Mo Mo Hf Hf Hf Hf Hf Hf Hf Hf Mo Mo Mo Hf Hf, ×4, 19.55, +16.1
Hf Hf Hf Hf Hf Hf Hf Mo Mo Mo Mo Hf Hf Hf Hf Hf Hf Hf Hf Mo Mo Mo Mo Hf Hf Hf Hf Mo Hf Hf Hf Mo Hf Mo Mo Hf Hf Hf Hf Hf Hf Hf Hf Mo Mo Mo Mo Hf, ×4, 19.52, +20.1
Hf Hf Hf Hf Hf Hf Hf Mo Mo Mo Mo Hf Mo Hf Hf Hf Hf Hf Hf Mo Mo Mo Mo Hf Hf Hf Hf Hf Hf Hf Hf Mo Hf Mo Mo Hf Hf Hf Hf Hf Hf Hf Hf Mo Mo Mo Mo Hf, ×4, 19.53, +26.1
Hf Hf Hf Hf Hf Hf Hf Mo Mo Mo Mo Hf Hf Hf Hf Hf Hf Hf Hf Hf Mo Mo Mo Mo Hf Hf Hf Hf Mo Hf Hf Mo Mo Mo Hf Hf Hf Hf Hf Hf Hf Hf Hf Mo Mo Mo Mo Hf, ×4, 19.56, +31.6
Hf Hf Hf Hf Hf Hf Hf Mo Mo Mo Hf Hf Hf Mo Hf Hf Hf Hf Hf Mo Mo Mo Mo Hf Hf Hf Hf Hf Hf Hf Hf Mo Mo Mo Mo Hf Hf Hf Hf Hf Hf Hf Hf Mo Mo Mo Mo Hf, ×4, 19.55, +21.4
Hf Hf Hf Hf Hf Hf Hf Mo Mo Mo Mo Hf Hf Hf Hf Hf Hf Hf Hf Mo Mo Mo Mo Hf Hf Hf Hf Hf Hf Hf Hf Hf Mo Mo Mo Hf Hf Hf Hf Hf Mo Hf Hf Mo Mo Mo Mo Hf, ×4, 19.52, +21.5
Hf Hf Hf Hf Hf Hf Hf Mo Mo Mo Mo Hf Hf Hf Hf Hf Mo Hf Hf Mo Mo Mo Mo Hf Hf Hf Hf Hf Hf Hf Hf Mo Mo Mo Mo Hf Hf Hf Hf Hf Hf Hf Hf Mo Hf Mo Mo Hf, ×4, 19.52, +21.6
Hf Hf Hf Hf Mo Hf Hf Mo Mo Mo Hf Hf Hf Hf Hf Hf Mo Hf Hf Mo Mo Mo Mo Hf Hf Hf Hf Hf Hf Hf Hf Mo Mo Mo Mo Hf Hf Hf Hf Hf Hf Hf Hf Mo Mo Mo Hf Hf, ×4, 19.57, +28.1
Hf Hf Hf Hf Hf Hf Hf Hf Mo Mo Mo Hf Hf Hf Hf Hf Hf Hf Hf Mo Mo Mo Mo Hf Hf Hf Hf Hf Hf Hf Hf Mo Mo Mo Mo Hf Hf Hf Hf Hf Hf Mo Hf Mo Mo Mo Mo Hf, ×4, 19.52, +19.8
Hf Hf Hf Hf Hf Hf Hf Mo Mo Hf Mo Hf Hf Hf Hf Hf Hf Hf Hf Mo Mo Mo Mo Hf Hf Hf Hf Hf Hf Hf Hf Mo Mo Mo Mo Hf Hf Hf Hf Mo Hf Hf Hf Mo Mo Mo Mo Hf, ×4, 19.52, +21.4
Mo Hf Hf Hf Hf Hf Hf Mo Mo Mo Mo Hf Hf Hf Hf Hf Hf Hf Hf Hf Mo Mo Mo Hf Hf Hf Hf Hf Hf Hf Hf Mo Mo Mo Mo Hf Hf Hf Hf Hf Hf Hf Hf Mo Mo Mo Mo Hf, ×4, 19.53, +25.9
Hf Hf Hf Hf Hf Hf Hf Mo Hf Mo Mo Hf Hf Hf Hf Hf Hf Hf Hf Mo Mo Mo Mo Hf Hf Hf Hf Hf Hf Hf Hf Mo Mo Mo Mo Hf Hf Hf Hf Hf Mo Hf Hf Mo Mo Mo Mo Hf, ×4, 19.52, +21.7
Hf Hf Hf Hf Hf Mo Hf Mo Mo Mo Mo Hf Hf Hf Hf Hf Hf Hf Hf Mo Mo Mo Mo Hf Hf Hf Hf Hf Hf Hf Hf Mo Mo Mo Hf Hf Hf Hf Hf Hf Hf Mo Hf Mo Mo Mo Hf Hf, ×4, 19.58, +31.1
Hf Hf Hf Hf Hf Hf Hf Mo Mo Mo Mo Hf Hf Hf Hf Hf Hf Hf Hf Mo Mo Mo Mo Hf Hf Hf Hf Hf Mo Hf Hf Mo Mo Mo Mo Hf Hf Hf Hf Hf Hf Hf Hf Mo Mo Hf Mo Hf, ×4, 19.52, +21.4
Hf Hf Hf Hf Hf Hf Hf Mo Mo Mo Mo Hf Hf Hf Hf Hf Hf Hf Hf Mo Mo Mo Mo Hf Hf Hf Hf Hf Hf Hf Mo Hf Mo Mo Mo Hf Hf Hf Hf Hf Hf Hf Hf Mo Mo Mo Mo Hf, ×4, 19.53, +26.1
Hf Mo Hf Hf Hf Hf Hf Mo Mo Mo Mo Hf Hf Hf Hf Hf Hf Hf Hf Mo Hf Mo Mo Hf Hf Hf Hf Hf Hf Hf Hf Mo Mo Mo Mo Hf Hf Hf Hf Hf Hf Hf Hf Mo Mo Mo Mo Hf, ×4, 19.53, +26.5
Hf Hf Hf Hf Hf Hf Hf Mo Mo Mo Mo Hf Hf Hf Hf Hf Hf Hf Hf Mo Mo Mo Mo Hf Hf Hf Hf Hf Hf Hf Hf Mo Mo Mo Mo Hf Hf Hf Hf Hf Hf Hf Hf Mo Mo Mo Hf Mo, ×4, 19.54, +17.0
Hf Hf Hf Hf Hf Hf Hf Mo Mo Mo Mo Hf Hf Hf Hf Hf Hf Hf Hf Mo Mo Mo Mo Hf Hf Hf Hf Hf Hf Hf Hf Mo Hf Mo Mo Mo Hf Hf Hf Hf Hf Hf Hf Mo Mo Mo Mo Hf, ×4, 19.52, +21.7
Hf Hf Hf Hf Hf Hf Hf Mo Mo Mo Mo Hf Mo Hf Hf Hf Hf Hf Hf Mo Mo Mo Hf Hf Hf Hf Hf Hf Hf Hf Hf Mo Mo Mo Mo Hf Hf Hf Hf Hf Hf Hf Hf Mo Mo Mo Mo Hf, ×4, 19.55, +21.2
Hf Hf Hf Hf Hf Hf Hf Mo Hf Mo Mo Hf Hf Hf Hf Hf Hf Hf Hf Mo Mo Mo Mo Hf Hf Hf Hf Hf Hf Hf Hf Mo Mo Mo Mo Mo Hf Hf Hf Hf Hf Hf Hf Mo Mo Mo Mo Hf, ×4, 19.52, +21.6
Hf Hf Hf Hf Hf Hf Hf Mo Mo Mo Mo Hf Hf Hf Hf Hf Hf Hf Hf Mo Mo Mo Mo Hf Hf Hf Hf Hf Hf Hf Hf Mo Mo Mo Hf Hf Hf Hf Mo Hf Hf Hf Hf Mo Mo Mo Mo Hf, ×4, 19.55, +20.9
Hf Hf Hf Hf Hf Hf Hf Mo Mo Mo Mo Hf Hf Hf Hf Hf Hf Hf Hf Mo Mo Mo Mo Hf Hf Hf Hf Hf Hf Hf Hf Mo Mo Hf Mo Hf Hf Hf Hf Hf Hf Hf Mo Mo Mo Mo Mo Hf, ×4, 19.53, +25.8
Hf Hf Hf Hf Hf Hf Hf Mo Mo Mo Mo Hf Hf Hf Hf Hf Hf Hf Hf Mo Mo Hf Mo Hf Hf Hf Hf Hf Hf Hf Hf Mo Mo Mo Mo Hf Hf Hf Hf Mo Hf Hf Hf Mo Mo Mo Mo Hf, ×4, 19.52, +21.3
Hf Hf Hf Hf Hf Hf Hf Mo Mo Mo Mo Hf Hf Hf Hf Hf Hf Hf Hf Mo Mo Hf Mo Hf Hf Hf Mo Hf Hf Hf Hf Mo Mo Mo Mo Hf Hf Hf Hf Hf Hf Hf Hf Mo Mo Mo Mo Hf, ×4, 19.53, +25.9
Hf Hf Hf Hf Hf Hf Hf Mo Mo Mo Mo Hf Hf Hf Hf Hf Hf Hf Hf Mo Mo Mo Mo Hf Hf Hf Hf Hf Hf Mo Hf Mo Hf Mo Mo Hf Hf Hf Hf Hf Hf Hf Hf Mo Mo Mo Mo Hf, ×4, 19.52, +20.0
Hf Hf Mo Hf Hf Hf Hf Mo Mo Mo Mo Hf Hf Hf Hf Hf Hf Hf Hf Mo Hf Mo Mo Hf Hf Hf Hf Hf Hf Hf Hf Mo Mo Mo Mo Hf Hf Hf Hf Hf Hf Hf Hf Mo Mo Mo Mo Hf, ×4, 19.53, +26.1

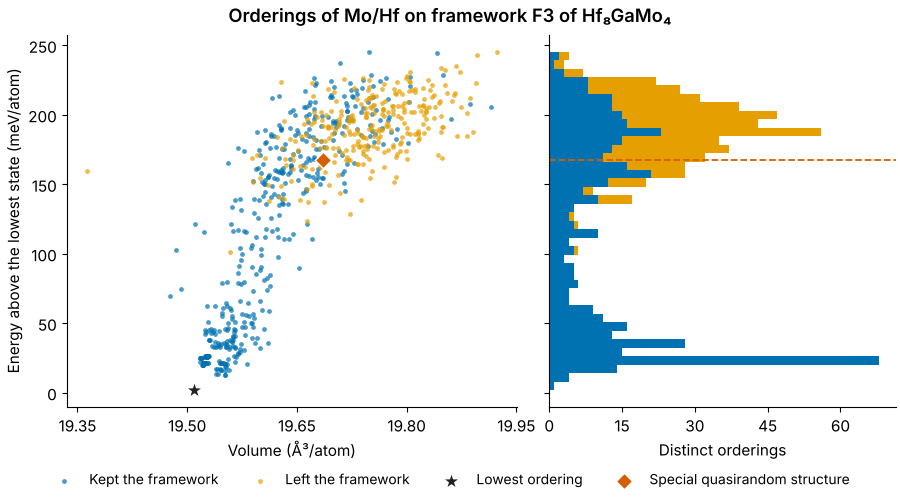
A sample of 727 orderings of Mo/Hf in the 52-atom cell of framework F3, weighted towards low energies, lies from +2.0 to +245.5 meV/atom once relaxed. The special quasirandom structure lies at +167.5. In 281 the atoms left the framework.
